# Optical properties: Li2Pb3XeO9, polymorph S74 (part 1 of 2)

The nominal charges in Li2Pb3XeO9 are Li +1, Pb +4, Xe +4 and O -2.

It is one ordered structure, in space group P1.



### Set-up

The cell has 60 atoms, and these vectors in Å, which fix the axes x, y and z and all fractional coordinates: a₁ = (6.7444, 0.0027, 0.0162); a₂ = (-0.1050, 10.2149, -0.0557); a₃ = (-0.9486, -1.8316, 15.9682). The ground state is that of r²SCAN+rVV10 in VASP, at 600 eV on a 4×3×2 mesh, with 464 valence electrons. No Hubbard U is added. The spins are in the lowest collinear order that was found for a cell of 60 atoms, with opposed sublattices.

```
       N       E                     dE             d eps       ncg     rms          rms(c)
DAV:   1     0.936057530569E+04    0.93606E+04   -0.22587E+05 22050   0.235E+03
DAV:   2     0.186139476817E+04   -0.74992E+04   -0.69423E+04 19335   0.995E+02
DAV:   3    -0.590208016944E+03   -0.24516E+04   -0.22642E+04 21600   0.567E+02
DAV:   4    -0.121385981146E+04   -0.62365E+03   -0.60492E+03 31095   0.343E+02
DAV:   5    -0.125179729891E+04   -0.37937E+02   -0.36673E+02 30465   0.888E+01
DAV:   6    -0.125355073723E+04   -0.17534E+01   -0.17322E+01 31905   0.194E+01    0.482E+01
DAV:   7    -0.107124353041E+04    0.18231E+03   -0.10847E+02 28605   0.645E+01    0.301E+01
DAV:   8    -0.106203281696E+04    0.92107E+01   -0.41351E+01 30990   0.292E+01    0.206E+01
DAV:   9    -0.106070799386E+04    0.13248E+01   -0.84786E+00 31605   0.126E+01    0.163E+01
DAV:  10    -0.105919067017E+04    0.15173E+01   -0.52462E+00 29175   0.126E+01    0.317E+00
DAV:  11    -0.105919594382E+04   -0.52736E-02   -0.14208E+00 28875   0.559E+00    0.248E+00
DAV:  12    -0.105908206389E+04    0.11388E+00   -0.26991E-01 30735   0.250E+00    0.127E+00
DAV:  13    -0.105900539463E+04    0.76669E-01   -0.55467E-02 29220   0.153E+00    0.120E+00
DAV:  14    -0.105885420269E+04    0.15119E+00   -0.21991E-01 28755   0.291E+00    0.625E-01
DAV:  15    -0.105882415810E+04    0.30045E-01   -0.99820E-02 29355   0.156E+00    0.550E-01
DAV:  16    -0.105880845770E+04    0.15700E-01   -0.31209E-02 30630   0.107E+00    0.363E-01
DAV:  17    -0.105880148136E+04    0.69763E-02   -0.14199E-02 28935   0.682E-01    0.270E-01
DAV:  18    -0.105879936900E+04    0.21124E-02   -0.98566E-03 28905   0.583E-01    0.149E-01
DAV:  19    -0.105879903985E+04    0.32916E-03   -0.34639E-03 28695   0.302E-01    0.121E-01
DAV:  20    -0.105879910011E+04   -0.60261E-04   -0.10394E-03 26640   0.168E-01    0.751E-02
DAV:  21    -0.105879908243E+04    0.17683E-04   -0.50663E-04 23655   0.143E-01    0.492E-02
DAV:  22    -0.105879906109E+04    0.21331E-04   -0.32593E-04 25680   0.946E-02    0.252E-02
DAV:  23    -0.105879905251E+04    0.85889E-05   -0.73728E-05 18945   0.512E-02
   1 F= -.10587991E+04 E0= -.10587991E+04  d E =-.113333E-08  mag=     3.9998
```

Its density was then held while many empty bands were found on other meshes. ε₂ is the sum of the squared dipoles of all the vertical transitions at each energy, broadened by Gaussians of 0.1 eV, since tetrahedra need too much memory in so large a cell. This treats electrons and holes as independent, so it has no excitons, no local fields and no transitions that need a phonon. These are the optical run's main settings.

```
ENCUT = 600
NBANDS = 540
ISMEAR = 0
SIGMA = 0.1
ISPIN = 2
METAGGA = R2SCAN
LUSE_VDW = True
BPARAM = 11.95
CPARAM = 0.0093
ICHARG = 11
LOPTICS = True
OMEGAMAX = 120
NEDOS = 12001
CSHIFT = 1e-06
```

### Convergence

On the 2×1×1 mesh VASP's real part begins with the static tensor:

```
  frequency dependent      REAL DIELECTRIC FUNCTION (independent particle, no local field effects) density-density
     E(ev)        X           Y           Z
    0.000000    6.448843    4.926536    5.905315
```

On the 3×2×1 mesh VASP's real part begins with the static tensor:

```
  frequency dependent      REAL DIELECTRIC FUNCTION (independent particle, no local field effects) density-density
     E(ev)        X           Y           Z
    0.000000    6.183163    4.942631    5.775031
```

| Mesh | Distinct points | Bands | Complete to (eV) | Least direct gap (eV) | ε₁(0) along x | Along y | Along z | Mean |
| --- | --- | --- | --- | --- | --- | --- | --- | --- |
| 2×1×1 | 2 | 540 | 23.86 | 0.258 | 6.255 | 4.800 | 5.865 | 5.640 |
| 3×2×1 | 4 | 540 | 23.73 | 0.297 | 6.077 | 4.859 | 5.731 | 5.556 |

A run is complete up to its top band's lowest level, measured from the valence top. VASP rounds the number of bands up to suit its processors, so two meshes can have unlike numbers. The finer mesh is the one used from here on. As a check, the static limit was also summed directly from the dipoles at the mesh's points, as ε = 1 + (8π e²/V) Σ w r²/ΔE, where r² is the squared dipole as a mean over x, y and z, with e² = 14.400 eV Å, V = 1099.58 Å³ and w each point's weight with its spins. That gives 5.560, against 5.634 from VASP. Up to 21 eV, where both runs are complete, this sum is 5.541 on the coarser mesh and 5.448 on the finer. The table shows how this sum and the oscillator strengths build up with the transitions' energy.

| Up to (eV) | ε₁(0) so far | Electrons' worth of strength |
| --- | --- | --- |
| 1 | 2.476 | 0.27 |
| 2 | 2.789 | 0.87 |
| 3 | 3.121 | 2.51 |
| 4 | 3.394 | 5.19 |
| 5 | 3.677 | 9.76 |
| 6 | 3.964 | 16.70 |
| 7 | 4.222 | 25.42 |
| 8 | 4.483 | 37.10 |
| 10 | 4.754 | 54.52 |
| 12 | 5.004 | 78.66 |
| 14 | 5.179 | 102.03 |
| 16 | 5.295 | 122.80 |
| 18 | 5.371 | 140.22 |
| 20 | 5.426 | 156.03 |
| 22 | 5.465 | 169.54 |
| 24 | 5.493 | 181.09 |
| 26 | 5.512 | 190.65 |
| 28 | 5.523 | 197.22 |
| 30 | 5.530 | 201.61 |
| all | 5.560 | 234.22 |

A complete set of bands would give about the cell's 464 electrons, so 230 are missing, all in transitions above 23.73 eV. One electron's strength at the energy ΔE adds (4π e² ħ²/mV)/ΔE² = 1.25 eV²/ΔE² to the static permittivity. So the permittivity here is too low, by at most 230 × 1.25/23.73² = 0.51, and by less as far as those transitions lie higher.

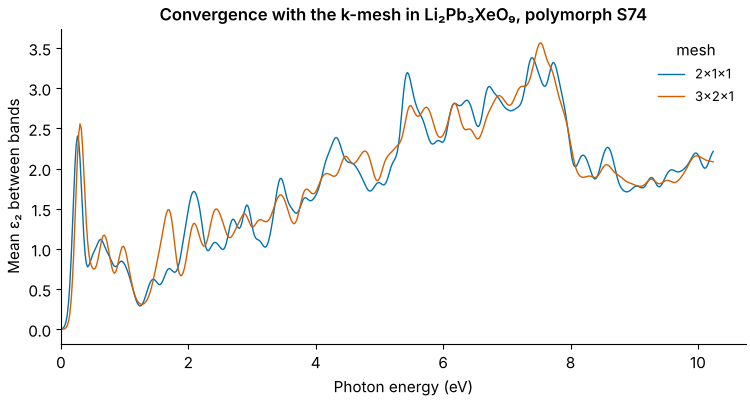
The mean ε₂ of transitions between bands on each k-mesh, as calculated, with no shift and no further smoothing.

### The gap

The band edges were sought on the finer mesh and in a further run at the held density, at Γ and at the band edges' own points. These are VASP's levels in eV round the gap, where the edges and the least direct gap lie.

```
 spin component 2
 k-point     3 :       0.5000    0.0000    0.0000
  band No.  band energies     occupation
    229       0.0015      1.00000
    230       0.7395      1.00000
    231       0.9973      0.00000
    232       1.1081      0.00000
 spin component 2
 k-point     4 :       0.0000    0.0000    0.0000
  band No.  band energies     occupation
    229      -0.0988      1.00000
    230       0.4967      1.00000
    231       0.9691      0.00000
    232       1.1008      0.00000
```

So r²SCAN+rVV10 has the valence top at (0.5, 0, 0), spin 2 and the conduction bottom at Γ, spin 2, and its gap is 0.9691 − 0.7395 = 0.230 eV. The least direct gap is 0.258 eV, at (0.5, 0, 0), spin 2.

A semilocal functional tends to make gaps too narrow, so the levels were calculated again in the hybrid HSE06. A gap needs fewer k-points than a spectrum does. It was run at 500 eV on a 2×2×1 mesh, with the band edges' own points added at no weight where the mesh lacks them. r²SCAN was run first with the same settings and no rVV10, to give the starting orbitals and a gap to compare with.

```
 spin component 1
 k-point     1 :       0.0000    0.0000    0.0000
  band No.  band energies     occupation
    233      -0.0844      1.00000
    234       0.5100      1.00000
    235       1.2749      0.00000
    236       1.5173      0.00000
 k-point     2 :       0.5000    0.0000    0.0000
  band No.  band energies     occupation
    233       0.0264      1.00000
    234       0.7160      1.00000
    235       1.3271      0.00000
    236       1.5213      0.00000
 k-point     3 :       0.0000    0.5000    0.0000
  band No.  band energies     occupation
    233      -0.0730      1.00000
    234       0.4479      1.00000
    235       1.3353      0.00000
    236       1.5113      0.00000
 k-point     4 :       0.5000    0.5000    0.0000
  band No.  band energies     occupation
    233       0.0323      1.00000
    234       0.7374      1.00000
    235       1.3217      0.00000
    236       1.5221      0.00000
 k-point     5 :       0.5000    0.3333    0.5000
  band No.  band energies     occupation
    233       0.0234      1.00000
    234       0.7319      1.00000
    235       1.3229      0.00000
    236       1.5217      0.00000
 spin component 2
 k-point     1 :       0.0000    0.0000    0.0000
  band No.  band energies     occupation
    229      -0.0778      1.00000
    230       0.5141      1.00000
    231       0.9828      0.00000
    232       1.1055      0.00000
 k-point     2 :       0.5000    0.0000    0.0000
  band No.  band energies     occupation
    229       0.0218      1.00000
    230       0.7551      1.00000
    231       1.0101      0.00000
    232       1.1116      0.00000
 k-point     3 :       0.0000    0.5000    0.0000
  band No.  band energies     occupation
    229      -0.0729      1.00000
    230       0.5213      1.00000
    231       0.9899      0.00000
    232       1.0985      0.00000
 k-point     4 :       0.5000    0.5000    0.0000
  band No.  band energies     occupation
    229       0.0286      1.00000
    230       0.7529      1.00000
    231       1.0087      0.00000
    232       1.1207      0.00000
 k-point     5 :       0.5000    0.3333    0.5000
  band No.  band energies     occupation
    229       0.0208      1.00000
    230       0.7539      1.00000
    231       1.0089      0.00000
    232       1.1185      0.00000
```

Its gap is 0.9828 − 0.7551 = 0.228 eV, and its least direct gap among these few points 0.255 eV. The hybrid then took these settings and cycles.

```
ENCUT = 500
NBANDS = 256
ISPIN = 2
GGA = PE
LHFCALC = True
HFSCREEN = 0.20787
PRECFOCK = Fast
```

```
       N       E                     dE             d eps       ncg     rms          rms(c)
DAV:   1    -0.386921288234E+03   -0.38692E+03   -0.29669E+01  7056   0.648E+01    0.577E+00
DAV:   2    -0.386894391409E+03    0.26897E-01   -0.27121E+00  8816   0.104E+01    0.480E+00
DAV:   3    -0.386631345250E+03    0.26305E+00   -0.41187E-01  8576   0.740E+00    0.340E+00
DAV:   4    -0.386535760877E+03    0.95584E-01   -0.20062E-01  8864   0.466E+00    0.239E+00
DAV:   5    -0.386497593487E+03    0.38167E-01   -0.64808E-02  8752   0.255E+00    0.171E+00
DAV:   6    -0.386480459722E+03    0.17134E-01   -0.23504E-02  6688   0.142E+00    0.123E+00
DAV:   7    -0.386472634539E+03    0.78252E-02   -0.16028E-02  6912   0.876E-01    0.906E-01
DAV:   8    -0.386468542702E+03    0.40918E-02   -0.62513E-03  4896   0.564E-01    0.675E-01
DAV:   9    -0.386465960463E+03    0.25822E-02   -0.35017E-03  4208   0.376E-01    0.505E-01
DAV:  10    -0.386464190477E+03    0.17700E-02   -0.21387E-03  3680   0.293E-01    0.378E-01
DAV:  11    -0.386462916726E+03    0.12738E-02   -0.17923E-03  3616   0.238E-01    0.282E-01
DAV:  12    -0.386461974752E+03    0.94197E-03   -0.13736E-03  3216   0.214E-01    0.212E-01
DAV:  13    -0.386461250898E+03    0.72385E-03   -0.12182E-03  3280   0.197E-01    0.159E-01
DAV:  14    -0.386460688885E+03    0.56201E-03   -0.93786E-04  3040   0.189E-01
   1 F= -.38646069E+03 E0= -.38646069E+03  d E =-.112944E-51  mag=     4.0000
```

These are its levels at every point that was run.

```
 spin component 1
 k-point     1 :       0.0000    0.0000    0.0000
  band No.  band energies     occupation
    233      -0.5841      1.00000
    234       0.2703      1.00000
    235       1.7563      0.00000
    236       2.0876      0.00000
 k-point     2 :       0.5000    0.0000    0.0000
  band No.  band energies     occupation
    233      -0.4152      1.00000
    234       0.5404      1.00000
    235       1.8559      0.00000
    236       2.1015      0.00000
 k-point     3 :       0.0000    0.5000    0.0000
  band No.  band energies     occupation
    233      -0.5176      1.00000
    234       0.2302      1.00000
    235       1.8650      0.00000
    236       2.0468      0.00000
 k-point     4 :       0.5000    0.5000    0.0000
  band No.  band energies     occupation
    233      -0.4222      1.00000
    234       0.5605      1.00000
    235       1.8547      0.00000
    236       2.1005      0.00000
 k-point     5 :       0.5000    0.3333    0.5000
  band No.  band energies     occupation
    233      -0.4278      1.00000
    234       0.5556      1.00000
    235       1.8546      0.00000
    236       2.1006      0.00000
 spin component 2
 k-point     1 :       0.0000    0.0000    0.0000
  band No.  band energies     occupation
    229      -0.5729      1.00000
    230       0.2542      1.00000
    231       1.3503      0.00000
    232       1.5784      0.00000
 k-point     2 :       0.5000    0.0000    0.0000
  band No.  band energies     occupation
    229      -0.4131      1.00000
    230       0.5418      1.00000
    231       1.3646      0.00000
    232       1.5803      0.00000
 k-point     3 :       0.0000    0.5000    0.0000
  band No.  band energies     occupation
    229      -0.5111      1.00000
    230       0.2623      1.00000
    231       1.3624      0.00000
    232       1.5771      0.00000
 k-point     4 :       0.5000    0.5000    0.0000
  band No.  band energies     occupation
    229      -0.4186      1.00000
    230       0.5464      1.00000
    231       1.3666      0.00000
    232       1.5803      0.00000
 k-point     5 :       0.5000    0.3333    0.5000
  band No.  band energies     occupation
    229      -0.4235      1.00000
    230       0.5456      1.00000
    231       1.3661      0.00000
    232       1.5805      0.00000
```

The valence top lies at (0.5, 0.5, 0) in spin 1 and the conduction bottom at Γ in spin 2, so the gap is 1.3503 − 0.5605 = 0.790 eV. Among these points the least direct gap is 0.820 eV, at (0.5, 0.5, 0). At the same settings the hybrid thus changes the gap by +0.562 eV. Those settings, with no rVV10, a lower cutoff and fewer points, take the gap from r²SCAN+rVV10's 0.230 to 0.228 eV, which no error bar here covers. Against the gap of the spectrum's own bands, HSE06's lies 0.7898 − 0.2296 = 0.5602 eV higher. Moving all their empty levels up by that puts their least direct gap at 0.258 + 0.560 = 0.82 eV.

These are the gaps within each spin, from the levels of those two runs.

| Spin | r²SCAN (eV) | HSE06 (eV) | Change |
| --- | --- | --- | --- |
| 1 | 0.538 | 1.196 | +0.658 |
| 2 | 0.228 | 0.804 | +0.576 |

For an error bar both were run again on a 2×1×1 mesh. First r²SCAN, then HSE06:

```
 spin component 2
 k-point     2 :       0.5000    0.0000    0.0000
  band No.  band energies     occupation
    229       0.0277      1.00000
    230       0.7391      1.00000
    231       0.9956      0.00000
    232       1.1053      0.00000
 spin component 2
 k-point     1 :       0.0000    0.0000    0.0000
  band No.  band energies     occupation
    229      -0.0713      1.00000
    230       0.5041      1.00000
    231       0.9681      0.00000
    232       1.0984      0.00000
```

```
 spin component 1
 k-point     3 :       0.5000    0.3333    0.5000
  band No.  band energies     occupation
    233      -0.4265      1.00000
    234       0.5439      1.00000
    235       1.8370      0.00000
    236       2.0824      0.00000
 spin component 2
 k-point     1 :       0.0000    0.0000    0.0000
  band No.  band energies     occupation
    229      -0.5672      1.00000
    230       0.2367      1.00000
    231       1.3386      0.00000
    232       1.5691      0.00000
```

Here the gaps are 0.9681 − 0.7391 = 0.229 eV and 1.3386 − 0.5439 = 0.795 eV, so the hybrid's change is +0.566 eV. HSE06's gaps on the two meshes differ by |0.7898 − 0.7947| = 0.0049 eV.

Spin–orbit coupling was left out, since no p, d or f shell of arsenic or a heavier element makes up 5% of either band edge.

### Which transitions are allowed

A transition's oscillator strength along an axis is f = ΔE |r|² / (ħ²/2m), with r the dipole between its two states, read from VASP's file WAVEDER. It is added up over degenerate levels, for one spin. ħ²/2m is 3.810 eV Å². Here and below, physical constants are CODATA's. V1 is the highest filled band and C1 the lowest empty one. Here a transition counts as allowed if f reaches 0.05 along some axis, as forbidden if it stays under 0.001, and as weak in between. These are the lowest at the points of the further run, among those from at most the 11 highest filled bands to at most the 7 lowest empty ones, with r²SCAN+rVV10's own energies.

At (0.333, 0.5, 0):

| ΔE (eV) | Spin | From | To | r² along x, y, z (Å²) | f along x | f along y | f along z | Kind |
| --- | --- | --- | --- | --- | --- | --- | --- | --- |
| 0.297 | 2 | V1 (O p 77% and Pb s 12%) | C1 (O p 91%) | 2.0669, 0.4901, 1.3265 | 0.1612 | 0.0382 | 0.1034 | allowed |
| 0.415 | 2 | V1 (O p 77% and Pb s 12%) | C2 (O p 97%) | 0.0494, 0.1046, 0.0753 | 0.0054 | 0.0114 | 0.0082 | weak |
| 0.493 | 2 | V1 (O p 77% and Pb s 12%) | C3 (O p 97%) | 0.0043, 0.0048, 0.0010 | 0.0006 | 0.0006 | 0.0001 | forbidden |
| 0.541 | 2 | V1 (O p 77% and Pb s 12%) | C4 (O p 97%) | 0.0021, 0.0155, 0.0067 | 0.0003 | 0.0022 | 0.0009 | weak |
| 0.651 | 1 | V1 (O p 72% and Pb s 16%) | C1 (O p 93%) | 0.2700, 0.2916, 0.4123 | 0.0462 | 0.0498 | 0.0705 | allowed |
| 0.748 | 2 | V1 (O p 77% and Pb s 12%) | C5 (O p 94%) | 0.1172, 0.0192, 0.5592 | 0.0230 | 0.0038 | 0.1098 | allowed |
| 0.803 | 2 | V1 (O p 77% and Pb s 12%) | C6 (O p 97%) | 0.0081, 0.0003, 0.0026 | 0.0017 | 0.0001 | 0.0006 | weak |
| 0.849 | 1 | V1 (O p 72% and Pb s 16%) | C2 (O p 97%) | 0.0981, 0.0245, 0.0170 | 0.0218 | 0.0055 | 0.0038 | weak |
| 0.922 | 2 | V1 (O p 77% and Pb s 12%) | C7 (O p 96%) | 0.0071, 0.0574, 0.0516 | 0.0017 | 0.0139 | 0.0125 | weak |
| 0.980 | 1 | V1 (O p 72% and Pb s 16%) | C3 (O p 96%) | 0.1665, 0.3412, 0.0785 | 0.0428 | 0.0878 | 0.0202 | allowed |
| 1.002 | 2 | V2 (O p 75% and Pb s 10%) | C1 (O p 91%) | 0.0116, 0.1165, 0.0005 | 0.0031 | 0.0306 | 0.0001 | weak |
| 1.034 | 1 | V1 (O p 72% and Pb s 16%) | C4 (O p 96%) | 0.0546, 0.1167, 0.0418 | 0.0148 | 0.0317 | 0.0113 | weak |

At (0.5, 0.333, 0.5):

| ΔE (eV) | Spin | From | To | r² along x, y, z (Å²) | f along x | f along y | f along z | Kind |
| --- | --- | --- | --- | --- | --- | --- | --- | --- |
| 0.258 | 2 | V1 (O p 79% and Pb s 11%) | C1 (O p 90%) | 2.4836, 0.6666, 1.5379 | 0.1684 | 0.0452 | 0.1043 | allowed |
| 0.377 | 2 | V1 (O p 79% and Pb s 11%) | C2 (O p 97%) | 0.0989, 0.0011, 0.0696 | 0.0098 | 0.0001 | 0.0069 | weak |
| 0.453 | 2 | V1 (O p 79% and Pb s 11%) | C3 (O p 97%) | 0.0085, 0.0120, 0.0031 | 0.0010 | 0.0014 | 0.0004 | weak |
| 0.497 | 2 | V1 (O p 79% and Pb s 11%) | C4 (O p 97%) | 0.0048, 0.0204, 0.0114 | 0.0006 | 0.0027 | 0.0015 | weak |
| 0.593 | 1 | V1 (O p 72% and Pb s 16%) | C1 (O p 93%) | 0.4562, 0.4162, 0.4202 | 0.0710 | 0.0648 | 0.0654 | allowed |
| 0.715 | 2 | V1 (O p 79% and Pb s 11%) | C5 (O p 94%) | 0.0225, 0.0092, 0.5502 | 0.0042 | 0.0017 | 0.1033 | allowed |
| 0.752 | 2 | V1 (O p 79% and Pb s 11%) | C6 (O p 97%) | 0.0122, 0.0016, 0.0002 | 0.0024 | 0.0003 | 0.0001 | weak |
| 0.797 | 1 | V1 (O p 72% and Pb s 16%) | C2 (O p 97%) | 0.0402, 0.0010, 0.0147 | 0.0084 | 0.0002 | 0.0031 | weak |
| 0.881 | 2 | V1 (O p 79% and Pb s 11%) | C7 (O p 96%) | 0.0004, 0.0509, 0.0360 | 0.0001 | 0.0118 | 0.0083 | weak |
| 0.934 | 1 | V1 (O p 72% and Pb s 16%) | C3 (O p 96%) | 0.2252, 0.4816, 0.0873 | 0.0552 | 0.1181 | 0.0214 | allowed |
| 0.986 | 1 | V1 (O p 72% and Pb s 16%) | C4 (O p 96%) | 0.0096, 0.1031, 0.0413 | 0.0025 | 0.0267 | 0.0107 | weak |
| 0.996 | 2 | V2 (O p 75%) | C1 (O p 90%) | 0.0758, 0.0127, 0.0009 | 0.0198 | 0.0033 | 0.0002 | weak |

At (0.5, 0, 0):

| ΔE (eV) | Spin | From | To | r² along x, y, z (Å²) | f along x | f along y | f along z | Kind |
| --- | --- | --- | --- | --- | --- | --- | --- | --- |
| 0.258 | 2 | V1 (O p 79% and Pb s 11%) | C1 (O p 90%) | 2.4718, 0.7787, 1.5949 | 0.1673 | 0.0527 | 0.1079 | allowed |
| 0.369 | 2 | V1 (O p 79% and Pb s 11%) | C2 (O p 97%) | 0.2429, 0.0004, 0.0035 | 0.0235 | 0.0000 | 0.0003 | weak |
| 0.454 | 2 | V1 (O p 79% and Pb s 11%) | C3 (O p 97%) | 0.0025, 0.0196, 0.0111 | 0.0003 | 0.0023 | 0.0013 | weak |
| 0.495 | 2 | V1 (O p 79% and Pb s 11%) | C4 (O p 97%) | 0.0249, 0.0113, 0.0423 | 0.0032 | 0.0015 | 0.0055 | weak |
| 0.613 | 1 | V1 (O p 73% and Pb s 16%) | C1 (O p 93%) | 0.8038, 0.1683, 0.4848 | 0.1293 | 0.0271 | 0.0780 | allowed |
| 0.710 | 2 | V1 (O p 79% and Pb s 11%) | C5 (O p 94%) | 0.0248, 0.0076, 0.5525 | 0.0046 | 0.0014 | 0.1030 | allowed |
| 0.755 | 2 | V1 (O p 79% and Pb s 11%) | C6 (O p 97%) | 0.0068, 0.0035, 0.0015 | 0.0014 | 0.0007 | 0.0003 | weak |
| 0.813 | 1 | V1 (O p 73% and Pb s 16%) | C2 (O p 97%) | 0.0157, 0.0092, 0.0117 | 0.0034 | 0.0020 | 0.0025 | weak |
| 0.883 | 2 | V1 (O p 79% and Pb s 11%) | C7 (O p 96%) | 0.0005, 0.0368, 0.0458 | 0.0001 | 0.0085 | 0.0106 | weak |
| 0.953 | 1 | V1 (O p 73% and Pb s 16%) | C3 (O p 96%) | 0.0337, 0.2145, 0.1430 | 0.0084 | 0.0536 | 0.0357 | allowed |
| 0.996 | 2 | V2 (O p 74% and Pb s 10%) | C1 (O p 90%) | 0.2188, 0.0000, 0.0005 | 0.0572 | 0.0000 | 0.0001 | allowed |
| 0.999 | 1 | V1 (O p 73% and Pb s 16%) | C4 (O p 97%) | 0.0158, 0.1754, 0.0258 | 0.0042 | 0.0460 | 0.0067 | weak |

At Γ:

| ΔE (eV) | Spin | From | To | r² along x, y, z (Å²) | f along x | f along y | f along z | Kind |
| --- | --- | --- | --- | --- | --- | --- | --- | --- |
| 0.472 | 2 | V1 (O p 70% and Pb s 16%) | C1 (O p 95%) | 0.6611, 0.1322, 0.5541 | 0.0820 | 0.0164 | 0.0687 | allowed |
| 0.604 | 2 | V1 (O p 70% and Pb s 16%) | C2 (O p 97%) | 0.1285, 0.0138, 0.1626 | 0.0204 | 0.0022 | 0.0258 | weak |
| 0.686 | 2 | V1 (O p 70% and Pb s 16%) | C3 (O p 97%) | 0.0000, 0.0188, 0.0434 | 0.0000 | 0.0034 | 0.0078 | weak |
| 0.749 | 2 | V1 (O p 70% and Pb s 16%) | C4 (O p 97%) | 0.0079, 0.0049, 0.0002 | 0.0016 | 0.0010 | 0.0000 | weak |
| 0.770 | 1 | V1 (O p 68% and Pb s 18%) | C1 (O p 92%) | 0.0002, 0.6942, 0.2730 | 0.0001 | 0.1404 | 0.0552 | allowed |
| 0.909 | 2 | V1 (O p 70% and Pb s 16%) | C5 (O p 92%) | 0.0062, 0.0476, 0.6016 | 0.0015 | 0.0114 | 0.1436 | allowed |
| 1.021 | 1 | V1 (O p 68% and Pb s 18%) | C2 (O p 97%) | 0.0595, 0.0015, 0.0336 | 0.0159 | 0.0004 | 0.0090 | weak |
| 1.031 | 2 | V1 (O p 70% and Pb s 16%) | C6 (O p 97%) | 0.0007, 0.0008, 0.0226 | 0.0002 | 0.0002 | 0.0061 | weak |
| 1.068 | 2 | V2 (O p 78%) | C1 (O p 95%) | 0.0042, 0.0003, 0.1593 | 0.0012 | 0.0001 | 0.0447 | weak |
| 1.089 | 2 | V1 (O p 70% and Pb s 16%) | C7 (O p 94%) | 0.0159, 0.0247, 0.0554 | 0.0045 | 0.0071 | 0.0158 | weak |
| 1.098 | 1 | V1 (O p 68% and Pb s 18%) | C3 (O p 95%) | 0.0976, 0.3209, 0.0063 | 0.0281 | 0.0925 | 0.0018 | allowed |
| 1.200 | 2 | V2 (O p 78%) | C2 (O p 97%) | 0.0393, 0.0065, 0.0194 | 0.0124 | 0.0020 | 0.0061 | weak |

The lowest transition, at (0.5, 0.333, 0.5), goes from O p 79% and Pb s 11% to O p 90%. It is allowed, with f = 0.168 along x.

### The spectrum

These are rows of VASP's imaginary part, every 0.1 eV and then every 0.5, on the 3×2×1 mesh, from just under the gap, before any shift.

```
  frequency dependent IMAGINARY DIELECTRIC FUNCTION (independent particle, no local field effects) density-density
     E(ev)      X         Y         Z
    0.000000    0.000000    0.000000    0.000000
    0.100000    0.086085    0.058622    0.048413
    0.200000    1.454560    0.397016    0.917507
    0.300000    3.913610    1.015357    2.516064
    0.400000    1.960773    0.556076    1.447488
    0.500000    0.941927    0.384014    0.876522
    0.600000    0.996823    0.721996    1.055628
    0.700000    1.010949    0.770088    1.702498
    0.800000    0.510973    0.493926    1.364397
    0.900000    0.596028    0.643668    1.292513
    1.000000    0.834044    1.149819    1.051991
    1.100000    0.462338    0.795642    0.623505
    1.200000    0.246120    0.496162    0.367060
    1.300000    0.284151    0.413595    0.295186
    1.400000    0.336558    0.592191    0.508069
    1.500000    0.419217    1.415520    0.626611
    1.600000    0.964696    1.822183    0.847660
    1.700000    1.143323    2.306769    1.063255
    1.800000    0.600897    1.441180    0.793308
    1.900000    0.489057    0.623734    0.932241
    2.000000    0.916715    0.582022    1.634262
    2.100000    0.951479    0.976513    1.931002
    2.200000    0.656502    1.557990    1.052690
    2.300000    1.113962    1.166122    1.107876
    2.400000    1.717631    0.977951    1.742054
    2.500000    1.416654    1.325963    1.528745
    2.600000    1.187581    1.207720    1.146994
    2.700000    1.263373    1.137677    1.111840
    2.800000    1.321824    1.236460    1.417186
    2.900000    1.396913    1.429618    1.465371
    3.000000    1.289614    1.458125    1.135961
    3.100000    1.268042    1.525399    1.288624
    3.200000    1.292764    1.454292    1.256081
    3.300000    1.508986    1.477607    1.200349
    3.400000    1.830428    1.710831    1.373797
    3.500000    1.869038    1.711515    1.336961
    3.600000    1.618564    1.338767    1.239481
    3.700000    1.461508    1.400131    1.224289
    3.800000    1.714725    1.835966    1.471525
    3.900000    1.531164    1.995810    1.604334
    4.000000    1.614257    1.907678    1.619177
    4.100000    2.043046    1.886829    1.734565
    4.200000    2.220704    1.951272    1.594434
    4.300000    2.082894    2.046140    1.595861
    4.400000    2.260965    2.124701    1.811626
    4.500000    2.223908    2.215989    1.965754
    4.600000    2.072951    2.298644    1.781885
    4.700000    2.132558    2.439035    1.919545
    4.800000    2.279471    2.274647    2.071331
    4.900000    2.205299    1.841428    1.852393
    5.000000    2.000799    1.602994    2.019557
    5.100000    2.304373    1.667816    2.364998
    5.200000    2.535835    1.723602    2.388736
    5.300000    2.803974    1.920529    2.215614
    5.400000    3.173860    2.380480    2.142123
    5.500000    3.567552    2.383474    2.368758
    5.600000    2.879102    2.348009    2.701898
    5.700000    2.348695    2.640937    3.217570
    5.800000    2.263030    2.609898    3.144400
    5.900000    2.075748    2.464964    2.759157
    6.000000    2.250607    2.334155    2.658561
    6.100000    2.795964    2.325227    2.888077
    6.200000    2.973016    2.471546    2.986121
    6.300000    2.466179    2.271865    2.837488
    6.400000    2.175217    2.342047    2.942412
    6.500000    2.129300    2.345246    2.773841
    6.600000    2.159453    2.345339    2.774323
    6.700000    2.436817    2.590455    2.967525
    6.800000    2.875824    2.779430    2.878466
    6.900000    3.166702    2.645755    2.908582
    7.000000    3.221804    2.350489    2.852057
    7.100000    3.392388    2.270875    2.845327
    7.200000    3.613002    2.263285    3.121833
    7.300000    3.751751    2.143963    3.165946
    7.400000    4.217728    2.334256    3.121381
    7.500000    4.301420    2.845119    3.428378
    7.600000    3.915111    3.034792    3.381743
    7.700000    3.515158    3.133956    3.113426
    7.800000    3.318443    2.526454    2.992893
    7.900000    3.181329    2.034013    2.842278
    8.000000    2.889984    1.761374    2.281148
    8.100000    2.476350    1.615460    1.787555
    8.200000    2.264435    1.671499    1.750840
    8.300000    2.272864    1.584043    1.847188
    8.400000    2.147745    1.593905    1.910612
    8.500000    2.048520    2.054041    1.920528
    8.600000    2.023424    2.299511    1.789092
    8.700000    1.903953    2.141179    1.781175
    8.800000    1.798422    1.999625    1.892886
    8.900000    1.772671    1.812590    1.907918
    9.000000    1.798463    1.696027    1.884541
    9.100000    1.741301    1.711809    1.894786
    9.200000    1.739210    1.839171    1.928015
    9.300000    1.758262    1.991924    1.822424
    9.400000    1.705671    2.018776    1.691504
    9.500000    1.734285    2.075253    1.720017
    9.600000    1.798895    1.941776    1.778123
    9.700000    1.909038    1.892125    1.790999
    9.800000    2.065284    2.015508    1.810136
    9.900000    2.262834    2.219639    1.835148
   10.000000    2.283887    2.338210    1.879810
   10.100000    2.156572    2.327309    1.861812
   10.200000    2.138704    2.165454    1.946489
   10.500000    2.172964    2.155582    2.066463
   11.000000    2.010707    2.162647    2.166580
   11.500000    2.233485    2.045642    2.265685
   12.000000    2.104049    2.045624    2.156020
   12.500000    1.882271    2.007820    1.915130
   13.000000    1.593299    1.837101    1.901726
   13.500000    1.525933    1.785514    1.572167
   14.000000    1.395056    1.606153    1.352397
   14.500000    1.329104    1.379280    1.184611
   15.000000    1.284686    1.256121    1.190781
   15.500000    1.709497    2.055880    1.847617
   16.000000    1.205623    1.082151    1.072559
   16.500000    1.077913    1.022902    1.059145
   17.000000    1.051394    1.011728    0.998591
   17.500000    0.981615    0.885164    0.978843
   18.000000    0.861990    0.880427    0.997374
   18.500000    0.824455    0.836376    0.896120
   19.000000    0.783397    0.820331    0.809371
   19.500000    0.767998    0.824254    0.736080
   20.000000    0.690543    0.801000    0.696417
   20.500000    0.736732    0.755627    0.711573
   21.000000    0.596879    0.631542    0.617106
   21.500000    0.533109    0.581423    0.597444
   22.000000    0.513954    0.527964    0.568783
   22.500000    0.504944    0.521676    0.521442
   23.000000    0.439203    0.491088    0.512928
   23.500000    0.476761    0.513525    0.490269
```

Further known sources of error: the limited number of empty bands.
